# Infrared spectrum and reflectivity: GdMnSbO5, polymorph S2

The nominal charges in GdMnSbO5 are Gd +3, Mn +2, Sb +5 and O -2.

## The lines

A vibration absorbs infrared light if it moves charge. Its dipole p is the sum over the atoms of the Born charge times the mass-weighted eigenvector over the root of the mass. The modes are from r²SCAN+rVV10 with a Hubbard U of 3.2 eV on Gd and 3.65 eV on Mn and the Born charges from HSE06, both in our DFT code. A line's strength, averaged over directions, is 974.88 |p|² in km/mol of cells, with p in e/√amu. For the strongest, at 451 cm⁻¹ (B2), that is 974.88 × 1.90254 = 1854.8 km/mol, or 463.7 for each of the cell's 4 formula units.

The log of the vibrations tells of the spins and the U.

| cm⁻¹ | µm | Symmetry | Strength (km/mol per formula unit) | Share of all (%) | Share along x, y, z (%) | Kinetic energy and motion |
| --- | --- | --- | --- | --- | --- | --- |
| 80.3 | 124.6 | A1 (∥ c) | 0.622 | 0.0 | 0 0 100 | Gd 89% |
| 91.4 | 109.4 | B1 (∥ a) | 62.3 | 1.0 | 0 100 0 | Gd 63%, Sb 16%, O 16% |
| 93.3 | 107.2 | A1 (∥ c) | 12.0 | 0.2 | 0 0 100 | Sb 47%, Mn 26%, O 18% |
| 104.2 | 95.9 | B2 (∥ b) | 15.4 | 0.3 | 100 0 0 | Gd 61%, O 25% |
| 111.6 | 89.6 | B2 (∥ b) | 25.9 | 0.4 | 100 0 0 | Gd 76% |
| 114.9 | 87.0 | A1 (∥ c) | 10.3 | 0.2 | 0 0 100 | Gd 86% |
| 119.2 | 83.9 | B1 (∥ a) | 24.2 | 0.4 | 0 100 0 | Gd 66% |
| 126.1 | 79.3 | A1 (∥ c) | 28.3 | 0.5 | 0 0 100 | Sb 38%, Mn 28%, O 24% |
| 126.2 | 79.3 | B1 (∥ a) | 3.11 | 0.1 | 0 100 0 | Mn 44%, Gd 34% |
| 146.1 | 68.5 | B1 (∥ a) | 22.5 | 0.4 | 0 100 0 | Gd 55%, Mn 22% |
| 154.2 | 64.8 | B2 (∥ b) | 7.65 | 0.1 | 100 0 0 | Mn 53%, Sb 23%, Gd 15% |
| 160.2 | 62.4 | A1 (∥ c) | 9.77 | 0.2 | 0 0 100 | Mn 50%, Sb 27% |
| 161.6 | 61.9 | B2 (∥ b) | 110 | 1.8 | 100 0 0 | Gd 50%, O 21%, Sb 15% |
| 167.0 | 59.9 | B1 (∥ a) | 0.823 | 0.0 | 0 100 0 | Sb 41%, Mn 36% |
| 179.9 | 55.6 | B1 (∥ a) | 2.04 | 0.0 | 0 100 0 | Sb 69%, O 23% |
| 188.0 | 53.2 | A1 (∥ c) | 203 | 3.4 | 0 0 100 | Gd 44%, Sb 23%, O 21% |
| 191.1 | 52.3 | B2 (∥ b) | 0.438 | 0.0 | 100 0 0 | O 41%, Gd 26%, Mn 18% |
| 193.0 | 51.8 | B1 (∥ a) | 1.01 | 0.0 | 0 100 0 | Mn 74%, Gd 16% |
| 198.9 | 50.3 | A1 (∥ c) | 182 | 3.0 | 0 0 100 | Mn 74% |
| 204.3 | 49.0 | B2 (∥ b) | 14.1 | 0.2 | 100 0 0 | Mn 55%, O 30% |
| 216.0 | 46.3 | B2 (∥ b) | 1.23 | 0.0 | 100 0 0 | O 42%, Mn 28%, Sb 27% |
| 216.6 | 46.2 | A1 (∥ c) | 1.87 | 0.0 | 0 0 100 | O 61%, Mn 26% |
| 238.1 | 42.0 | B1 (∥ a) | 55.1 | 0.9 | 0 100 0 | Mn 54%, O 38% |
| 246.7 | 40.5 | B1 (∥ a) | 414 | 6.9 | 0 100 0 | O 49%, Sb 43% |
| 250.9 | 39.9 | B2 (∥ b) | 27.3 | 0.5 | 100 0 0 | O 42%, Mn 24%, Sb 18% |
| 255.4 | 39.2 | A1 (∥ c) | 4.11 | 0.1 | 0 0 100 | O 42%, Sb 29%, Mn 29% |
| 262.8 | 38.1 | B2 (∥ b) | 2.12 | 0.0 | 100 0 0 | Sb 50%, O 26%, Mn 20% |
| 278.8 | 35.9 | A1 (∥ c) | 27.6 | 0.5 | 0 0 100 | O 82% |
| 281.7 | 35.5 | B2 (∥ b) | 179 | 3.0 | 100 0 0 | O 44%, Mn 37%, Sb 18% |
| 290.5 | 34.4 | B1 (∥ a) | 85.0 | 1.4 | 0 100 0 | O 86% |
| 299.5 | 33.4 | B1 (∥ a) | 0.814 | 0.0 | 0 100 0 | O 94% |
| 303.5 | 32.9 | A1 (∥ c) | 68.4 | 1.1 | 0 0 100 | O 90% |
| 312.3 | 32.0 | B2 (∥ b) | 18.8 | 0.3 | 100 0 0 | O 86% |
| 321.5 | 31.1 | A1 (∥ c) | 23.6 | 0.4 | 0 0 100 | O 87% |
| 325.5 | 30.7 | B1 (∥ a) | 437 | 7.3 | 0 100 0 | O 94% |
| 332.2 | 30.1 | A1 (∥ c) | 12.7 | 0.2 | 0 0 100 | O 95% |
| 340.1 | 29.4 | B2 (∥ b) | 310 | 5.2 | 100 0 0 | O 79%, Sb 19% |
| 345.4 | 29.0 | B2 (∥ b) | 62.9 | 1.0 | 100 0 0 | O 87% |
| 350.5 | 28.5 | B1 (∥ a) | 76.8 | 1.3 | 0 100 0 | O 95% |
| 361.3 | 27.7 | A1 (∥ c) | 325 | 5.4 | 0 0 100 | O 74%, Sb 23% |
| 385.1 | 26.0 | B2 (∥ b) | 9.67 | 0.2 | 100 0 0 | O 94% |
| 388.7 | 25.7 | B1 (∥ a) | 0.0604 | 0.0 | 0 100 0 | O 90% |
| 398.1 | 25.1 | A1 (∥ c) | 300 | 5.0 | 0 0 100 | O 88% |
| 399.1 | 25.1 | B1 (∥ a) | 326 | 5.4 | 0 100 0 | O 92% |
| 416.5 | 24.0 | A1 (∥ c) | 53.2 | 0.9 | 0 0 100 | O 95% |
| 436.7 | 22.9 | B2 (∥ b) | 337 | 5.6 | 100 0 0 | O 84% |
| 451.2 | 22.2 | B2 (∥ b) | 464 | 7.7 | 100 0 0 | O 91% |
| 455.7 | 21.9 | B1 (∥ a) | 37.0 | 0.6 | 0 100 0 | O 94% |
| 466.3 | 21.4 | B2 (∥ b) | 14.2 | 0.2 | 100 0 0 | O 94% |
| 474.2 | 21.1 | A1 (∥ c) | 108 | 1.8 | 0 0 100 | O 93% |
| 495.2 | 20.2 | A1 (∥ c) | 8.63 | 0.1 | 0 0 100 | O 98% |
| 495.4 | 20.2 | B1 (∥ a) | 0.0109 | 0.0 | 0 100 0 | O 98% |
| 505.6 | 19.8 | B1 (∥ a) | 142 | 2.4 | 0 100 0 | O 92%; stretches Sb–O |
| 538.8 | 18.6 | A1 (∥ c) | 122 | 2.0 | 0 0 100 | O 96%; stretches Sb–O |
| 548.2 | 18.2 | B2 (∥ b) | 6.38 | 0.1 | 100 0 0 | O 98%; stretches Sb–O |
| 563.0 | 17.8 | B2 (∥ b) | 17.5 | 0.3 | 100 0 0 | O 98%; stretches Sb–O |
| 579.0 | 17.3 | B2 (∥ b) | 4.31 | 0.1 | 100 0 0 | O 97% |
| 582.8 | 17.2 | B1 (∥ a) | 336 | 5.6 | 0 100 0 | O 94%; stretches Sb–O |
| 604.7 | 16.5 | A1 (∥ c) | 264 | 4.4 | 0 0 100 | O 93%; stretches Sb–O |
| 608.7 | 16.4 | B1 (∥ a) | 5.46 | 0.1 | 0 100 0 | O 98% |
| 619.8 | 16.1 | A1 (∥ c) | 155 | 2.6 | 0 0 100 | O 95%; stretches Sb–O |
| 625.1 | 16.0 | B2 (∥ b) | 23.1 | 0.4 | 100 0 0 | O 90%; stretches Sb–O |
| 645.5 | 15.5 | B2 (∥ b) | 303 | 5.0 | 100 0 0 | O 94%; stretches Sb–O |
| 651.1 | 15.4 | A1 (∥ c) | 15.6 | 0.3 | 0 0 100 | O 97%; stretches Sb–O |
| 651.4 | 15.4 | B1 (∥ a) | 57.0 | 0.9 | 0 100 0 | O 95%; stretches Sb–O |
| 673.0 | 14.9 | B1 (∥ a) | 0.0254 | 0.0 | 0 100 0 | O 97%; stretches Sb–O |
| 697.9 | 14.3 | A1 (∥ c) | 2.62 | 0.0 | 0 0 100 | O 98%; stretches Sb–O |
| 705.6 | 14.2 | B1 (∥ a) | 1.69 | 0.0 | 0 100 0 | O 89%; stretches Sb–O |
| 711.9 | 14.0 | B2 (∥ b) | 21.8 | 0.4 | 100 0 0 | O 99%; stretches Sb–O |

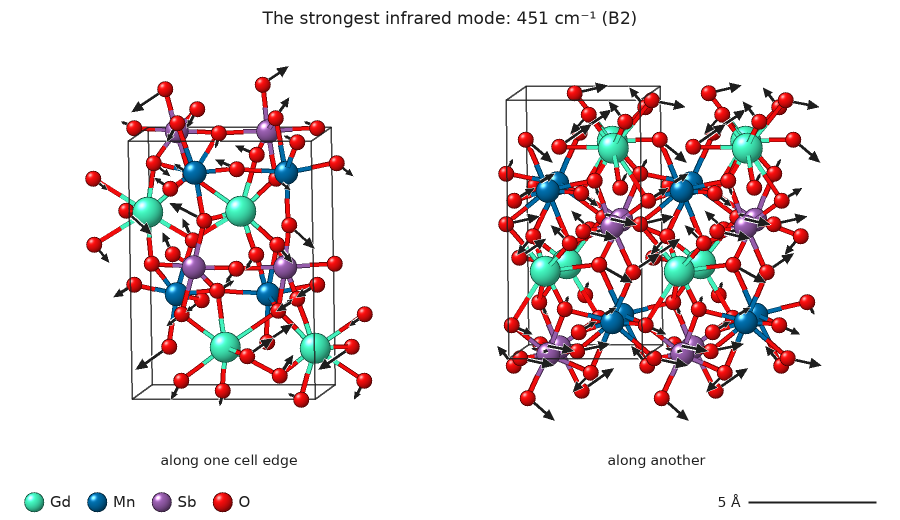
The strongest infrared mode of polymorph S2 of GdMnSbO5, at 451 cm⁻¹ (B2). Its kinetic energy and motion: O 91%. The arrows give the atoms' displacements, much enlarged and seen along two edges of the cell. Those under 15% of the largest are left out.

## The spectrum

A line's oscillator tensor is S(αβ) = 4π(e²/4πε₀) p(α) p(β)/V, with e²/4πε₀ = 14.400 eV Å and V = 390.93 Å³, times 521.47² to put it in cm⁻². With ε∞, from the permittivity's run, in the last row:

| cm⁻¹ | S xx | yy | zz | yz | xz | xy |
| --- | --- | --- | --- | --- | --- | --- |
| 80.3 | 0 | 0 | 321 | 0 | 0 | 0 |
| 91.4 | 0 | 32193 | 0 | 0 | 0 | 0 |
| 93.3 | 0 | 0 | 6222 | 0 | 0 | 0 |
| 104.2 | 7942 | 0 | 0 | 0 | 0 | 0 |
| 111.6 | 13353 | 0 | 0 | 0 | 0 | 0 |
| 114.9 | 0 | 0 | 5324 | 0 | 0 | 0 |
| 119.2 | 0 | 12483 | 0 | 0 | 0 | 0 |
| 126.1 | 0 | 0 | 14595 | 0 | 0 | 0 |
| 126.2 | 0 | 1608 | 0 | 0 | 0 | 0 |
| 146.1 | 0 | 11642 | 0 | 0 | 0 | 0 |
| 154.2 | 3951 | 0 | 0 | 0 | 0 | 0 |
| 160.2 | 0 | 0 | 5048 | 0 | 0 | 0 |
| 161.6 | 56796 | 0 | 0 | 0 | 0 | 0 |
| 167.0 | 0 | 425 | 0 | 0 | 0 | 0 |
| 179.9 | 0 | 1052 | 0 | 0 | 0 | 0 |
| 188.0 | 0 | 0 | 104747 | 0 | 0 | 0 |
| 191.1 | 226 | 0 | 0 | 0 | 0 | 0 |
| 193.0 | 0 | 521 | 0 | 0 | 0 | 0 |
| 198.9 | 0 | 0 | 94117 | 0 | 0 | 0 |
| 204.3 | 7273 | 0 | 0 | 0 | 0 | 0 |
| 216.0 | 634 | 0 | 0 | 0 | 0 | 0 |
| 216.6 | 0 | 0 | 968 | 0 | 0 | 0 |
| 238.1 | 0 | 28460 | 0 | 0 | 0 | 0 |
| 246.7 | 0 | 213932 | 0 | 0 | 0 | 0 |
| 250.9 | 14092 | 0 | 0 | 0 | 0 | 0 |
| 255.4 | 0 | 0 | 2123 | 0 | 0 | 0 |
| 262.8 | 1093 | 0 | 0 | 0 | 0 | 0 |
| 278.8 | 0 | 0 | 14237 | 0 | 0 | 0 |
| 281.7 | 92205 | 0 | 0 | 0 | 0 | 0 |
| 290.5 | 0 | 43913 | 0 | 0 | 0 | 0 |
| 299.5 | 0 | 420 | 0 | 0 | 0 | 0 |
| 303.5 | 0 | 0 | 35328 | 0 | 0 | 0 |
| 312.3 | 9727 | 0 | 0 | 0 | 0 | 0 |
| 321.5 | 0 | 0 | 12202 | 0 | 0 | 0 |
| 325.5 | 0 | 225719 | 0 | 0 | 0 | 0 |
| 332.2 | 0 | 0 | 6537 | 0 | 0 | 0 |
| 340.1 | 160322 | 0 | 0 | 0 | 0 | 0 |
| 345.4 | 32483 | 0 | 0 | 0 | 0 | 0 |
| 350.5 | 0 | 39652 | 0 | 0 | 0 | 0 |
| 361.3 | 0 | 0 | 168075 | 0 | 0 | 0 |
| 385.1 | 4993 | 0 | 0 | 0 | 0 | 0 |
| 388.7 | 0 | 31 | 0 | 0 | 0 | 0 |
| 398.1 | 0 | 0 | 154795 | 0 | 0 | 0 |
| 399.1 | 0 | 168368 | 0 | 0 | 0 | 0 |
| 416.5 | 0 | 0 | 27456 | 0 | 0 | 0 |
| 436.7 | 173863 | 0 | 0 | 0 | 0 | 0 |
| 451.2 | 239471 | 0 | 0 | 0 | 0 | 0 |
| 455.7 | 0 | 19102 | 0 | 0 | 0 | 0 |
| 466.3 | 7352 | 0 | 0 | 0 | 0 | 0 |
| 474.2 | 0 | 0 | 55554 | 0 | 0 | 0 |
| 495.2 | 0 | 0 | 4455 | 0 | 0 | 0 |
| 495.4 | 0 | 6 | 0 | 0 | 0 | 0 |
| 505.6 | 0 | 73577 | 0 | 0 | 0 | 0 |
| 538.8 | 0 | 0 | 63144 | 0 | 0 | 0 |
| 548.2 | 3296 | 0 | 0 | 0 | 0 | 0 |
| 563.0 | 9063 | 0 | 0 | 0 | 0 | 0 |
| 579.0 | 2227 | 0 | 0 | 0 | 0 | 0 |
| 582.8 | 0 | 173753 | 0 | 0 | 0 | 0 |
| 604.7 | 0 | 0 | 136411 | 0 | 0 | 0 |
| 608.7 | 0 | 2820 | 0 | 0 | 0 | 0 |
| 619.8 | 0 | 0 | 80142 | 0 | 0 | 0 |
| 625.1 | 11913 | 0 | 0 | 0 | 0 | 0 |
| 645.5 | 156528 | 0 | 0 | 0 | 0 | 0 |
| 651.1 | 0 | 0 | 8057 | 0 | 0 | 0 |
| 651.4 | 0 | 29414 | 0 | 0 | 0 | 0 |
| 673.0 | 0 | 13 | 0 | 0 | 0 | 0 |
| 697.9 | 0 | 0 | 1352 | 0 | 0 | 0 |
| 705.6 | 0 | 873 | 0 | 0 | 0 | 0 |
| 711.9 | 11238 | 0 | 0 | 0 | 0 | 0 |
| ε∞ | 4.097 | 4.042 | 4.114 | 0.000 | 0.000 | 0.000 |

Each line is a damped oscillator, which adds S/(ω₀² − ω² − iγω) to ε∞. A harmonic calculation gives no γ, so for drawing and tabulating the curves it is set to 3 cm⁻¹ plus 2% of ω₀, which is a setting and not a result. The peaks' heights rest on that, and their areas don't. With the complex index N = √ε, the reflectivity at normal incidence is |(N − 1)/(N + 1)|² and the absorption coefficient is 4πω Im N, with ω in cm⁻¹. Where a line is strong enough for its longitudinal frequency to lie well above it compared with the damping, the real part of the permittivity along its polarisation is negative over much of the range between the two, so light of that polarisation is strongly reflected there (a reststrahlen band), with a peak reflectivity that depends on the assumed damping.

| cm⁻¹ | ε xx (real, imaginary) | ε yy (real, imaginary) | ε zz (real, imaginary) | Reflectivity along x, y, z (%) | Mean absorption (cm⁻¹) |
| --- | --- | --- | --- | --- | --- |
| 8 | 14.24, 0.01 | 18.55, 0.03 | 16.07, 0.02 | 33.8 38.8 36.1 | 0.258 |
| 16 | 14.30, 0.03 | 18.68, 0.06 | 16.14, 0.04 | 33.8 39.0 36.2 | 1.05 |
| 24 | 14.40, 0.05 | 18.91, 0.10 | 16.26, 0.06 | 34.0 39.2 36.3 | 2.47 |
| 32 | 14.54, 0.07 | 19.26, 0.14 | 16.44, 0.08 | 34.2 39.5 36.5 | 4.66 |
| 40 | 14.74, 0.09 | 19.76, 0.20 | 16.68, 0.11 | 34.4 40.0 36.8 | 7.93 |
| 48 | 15.01, 0.12 | 20.47, 0.29 | 17.01, 0.14 | 34.8 40.7 37.2 | 12.9 |
| 56 | 15.36, 0.15 | 21.52, 0.42 | 17.46, 0.19 | 35.2 41.7 37.7 | 20.6 |
| 64 | 15.84, 0.20 | 23.16, 0.67 | 18.08, 0.27 | 35.8 43.0 38.3 | 34.2 |
| 72 | 16.50, 0.29 | 26.01, 1.26 | 19.05, 0.44 | 36.6 45.2 39.3 | 63.3 |
| 80 | 17.49, 0.44 | 32.27, 3.34 | 20.39, 1.57 | 37.7 49.2 40.7 | 174 |
| 88 | 19.14, 0.78 | 52.53, 24.95 | 23.66, 2.88 | 39.5 59.8 43.6 | 760 |
| 96 | 22.68, 2.12 | -11.07, 16.06 | 12.87, 6.52 | 42.8 66.6 35.2 | 2017 |
| 104 | 23.36, 17.56 | 6.92, 3.38 | 18.75, 1.74 | 49.3 23.4 39.2 | 1106 |
| 112 | 7.93, 24.08 | 15.58, 3.69 | 24.32, 5.36 | 52.7 36.3 44.6 | 1856 |
| 120 | 7.78, 2.82 | 7.33, 19.15 | 21.63, 5.93 | 24.1 48.5 42.8 | 1858 |
| 128 | 12.69, 1.35 | 7.46, 4.11 | 7.03, 15.00 | 31.7 25.5 43.8 | 1662 |
| 136 | 16.14, 1.39 | 13.07, 2.17 | 13.58, 2.36 | 36.3 32.5 33.3 | 450 |
| 144 | 20.51, 2.38 | 17.96, 9.82 | 18.10, 1.57 | 40.9 42.0 38.5 | 945 |
| 152 | 28.96, 8.39 | 7.90, 3.26 | 22.21, 2.09 | 48.3 24.9 42.4 | 995 |
| 160 | 32.21, 45.74 | 11.94, 1.21 | 24.68, 7.04 | 62.2 30.5 45.3 | 2897 |
| 168 | -11.54, 11.28 | 13.94, 1.23 | 28.50, 4.03 | 69.9 33.5 47.1 | 2998 |
| 176 | -0.10, 2.91 | 15.90, 1.18 | 40.21, 7.95 | 24.5 36.0 53.4 | 1473 |
| 184 | 4.72, 1.53 | 16.81, 1.22 | 64.99, 37.96 | 15.1 37.0 64.0 | 2130 |
| 192 | 7.63, 1.42 | 18.84, 1.39 | -3.39, 48.78 | 22.5 39.2 67.9 | 4447 |
| 200 | 10.50, 2.78 | 20.86, 1.32 | -31.75, 67.28 | 28.9 41.1 78.2 | 6580 |
| 208 | 7.00, 3.05 | 23.81, 1.71 | -25.38, 11.17 | 23.0 43.6 86.0 | 5134 |
| 216 | 9.23, 1.43 | 27.92, 2.59 | -12.07, 4.69 | 25.8 46.6 82.7 | 3634 |
| 224 | 10.89, 0.92 | 34.54, 4.69 | -5.85, 2.36 | 28.7 50.5 76.8 | 2818 |
| 232 | 12.69, 1.01 | 47.28, 12.33 | -1.73, 1.55 | 31.6 56.5 50.6 | 2385 |
| 240 | 14.96, 1.64 | 55.53, 41.70 | 1.19, 1.22 | 34.9 63.3 5.9 | 3375 |
| 248 | 17.61, 5.70 | -24.67, 100.27 | 3.61, 1.24 | 39.3 78.5 11.1 | 9339 |
| 256 | 13.12, 4.20 | -26.96, 18.04 | 5.00, 2.00 | 33.7 82.0 16.7 | 6927 |
| 264 | 17.47, 3.63 | -9.02, 6.79 | 6.84, 1.43 | 38.3 70.5 20.6 | 4301 |
| 272 | 24.27, 7.18 | 0.70, 4.46 | 9.62, 2.60 | 45.1 26.1 27.3 | 2868 |
| 280 | 23.90, 34.00 | 8.54, 5.20 | 7.13, 6.59 | 57.6 28.7 29.7 | 5820 |
| 288 | -4.83, 12.78 | 14.25, 15.53 | 8.65, 2.73 | 55.4 44.8 25.7 | 6451 |
| 296 | 3.95, 4.30 | 3.12, 9.61 | 12.99, 4.56 | 21.4 36.7 33.7 | 4296 |
| 304 | 9.58, 3.40 | 11.94, 6.00 | 7.73, 13.84 | 28.0 33.8 42.1 | 4330 |
| 312 | 12.47, 5.97 | 22.68, 9.64 | 6.00, 4.65 | 34.3 45.0 24.5 | 3536 |
| 320 | 15.58, 4.66 | 38.22, 32.84 | 9.43, 5.93 | 36.8 58.9 30.9 | 5328 |
| 328 | 23.66, 8.38 | -26.25, 57.86 | 9.64, 4.44 | 45.1 76.4 29.2 | 11330 |
| 336 | 33.14, 31.22 | -20.71, 14.23 | 11.63, 4.14 | 57.5 79.6 31.7 | 11083 |
| 344 | -14.47, 38.65 | -7.74, 9.48 | 16.95, 4.82 | 70.5 63.1 38.3 | 12995 |
| 352 | -13.98, 10.92 | -10.26, 13.41 | 25.39, 11.54 | 74.5 66.2 47.3 | 12952 |
| 360 | -5.65, 4.34 | -7.52, 4.81 | 18.74, 43.79 | 65.1 71.1 61.7 | 13867 |
| 368 | -0.81, 2.61 | -2.29, 3.16 | -12.31, 18.28 | 31.1 46.4 67.9 | 11150 |
| 376 | 2.58, 2.16 | 2.30, 3.35 | -1.88, 7.33 | 11.8 17.3 43.5 | 5889 |
| 384 | 4.83, 2.80 | 7.80, 5.45 | 6.75, 7.25 | 18.1 28.2 30.8 | 4497 |
| 392 | 6.39, 2.11 | 15.42, 15.21 | 15.43, 17.57 | 20.3 44.9 46.9 | 6852 |
| 400 | 9.10, 2.08 | -8.40, 37.98 | -10.84, 33.29 | 26.0 67.3 67.6 | 16745 |
| 408 | 12.24, 2.67 | -18.26, 11.10 | -12.70, 10.88 | 31.6 79.9 72.4 | 14811 |
| 416 | 16.46, 4.17 | -11.53, 4.19 | -8.73, 9.46 | 37.5 83.2 65.6 | 12626 |
| 424 | 23.03, 8.41 | -7.52, 2.31 | -8.38, 4.21 | 44.7 82.8 76.0 | 11748 |
| 432 | 30.34, 25.16 | -4.86, 1.64 | -5.02, 2.17 | 54.8 78.5 74.5 | 12042 |
| 440 | 5.43, 35.70 | -2.76, 1.52 | -2.60, 1.56 | 60.6 64.9 62.6 | 13479 |
| 448 | 6.54, 41.94 | -0.85, 2.21 | -0.63, 1.43 | 62.9 31.8 30.5 | 12296 |
| 456 | -28.36, 30.25 | -1.54, 4.24 | 1.31, 1.73 | 78.5 38.7 9.2 | 15863 |
| 464 | -21.22, 10.74 | -1.91, 1.97 | 3.58, 3.21 | 83.3 48.7 17.3 | 13709 |
| 472 | -15.34, 5.15 | -0.31, 1.27 | 3.16, 8.97 | 86.0 24.1 35.2 | 13151 |
| 480 | -11.04, 2.82 | 1.21, 1.29 | -3.63, 5.64 | 87.3 6.3 51.3 | 12368 |
| 488 | -8.19, 1.83 | 2.94, 1.86 | -1.68, 2.42 | 87.3 11.1 42.5 | 10052 |
| 496 | -6.19, 1.31 | 5.13, 3.98 | -0.38, 1.95 | 86.6 21.7 25.0 | 9172 |
| 504 | -4.68, 1.01 | 3.13, 10.91 | 0.72, 1.28 | 85.2 39.3 8.2 | 10164 |
| 512 | -3.48, 0.82 | -4.40, 6.13 | 2.06, 1.19 | 82.6 54.6 6.3 | 10126 |
| 520 | -2.49, 0.71 | -2.45, 2.38 | 3.50, 1.55 | 78.0 52.1 11.6 | 8084 |
| 528 | -1.62, 0.65 | -0.63, 1.42 | 5.26, 2.97 | 69.2 30.5 19.4 | 6558 |
| 536 | -0.82, 0.68 | 0.78, 1.15 | 4.95, 7.81 | 49.5 6.8 31.6 | 6706 |
| 544 | -0.11, 0.92 | 2.08, 1.17 | -1.48, 5.92 | 20.2 6.2 40.1 | 6965 |
| 552 | 0.23, 1.10 | 3.48, 1.46 | -0.23, 2.40 | 12.6 11.2 24.0 | 5084 |
| 560 | 0.66, 1.51 | 5.27, 2.21 | 1.48, 1.52 | 10.4 17.8 7.5 | 4086 |
| 568 | 0.31, 1.29 | 7.81, 4.29 | 2.95, 1.38 | 12.5 26.3 9.4 | 4394 |
| 576 | 0.87, 0.94 | 10.16, 11.26 | 4.47, 1.63 | 4.7 38.9 14.5 | 5828 |
| 584 | 1.34, 0.79 | -3.07, 19.99 | 6.34, 2.45 | 3.0 56.7 20.7 | 10320 |
| 592 | 2.02, 0.70 | -9.28, 8.08 | 8.89, 4.80 | 4.2 68.8 28.6 | 10676 |
| 600 | 2.77, 0.79 | -6.40, 3.43 | 9.92, 12.21 | 7.2 72.6 40.1 | 11445 |
| 608 | 3.67, 1.06 | -4.40, 2.09 | -1.05, 15.15 | 10.9 71.6 50.5 | 13437 |
| 616 | 4.78, 1.72 | -3.15, 1.34 | -2.65, 11.53 | 15.6 71.3 49.9 | 12616 |
| 624 | 5.68, 3.20 | -2.04, 1.00 | -7.45, 8.59 | 20.7 65.6 63.1 | 13551 |
| 632 | 6.80, 4.78 | -1.09, 0.97 | -6.23, 3.66 | 25.8 48.3 70.7 | 12161 |
| 640 | 7.49, 10.80 | -0.22, 1.36 | -4.22, 2.08 | 37.5 21.9 70.6 | 12565 |
| 648 | -3.79, 14.03 | -0.11, 2.74 | -3.01, 1.79 | 54.0 24.0 63.9 | 16354 |
| 656 | -6.40, 5.69 | -1.97, 2.38 | -2.69, 1.32 | 64.3 46.4 67.2 | 16523 |
| 664 | -4.39, 2.52 | -1.71, 1.04 | -2.01, 0.78 | 67.9 59.4 70.8 | 13852 |
| 672 | -2.88, 1.40 | -1.13, 0.57 | -1.39, 0.54 | 67.8 62.4 69.3 | 11362 |
| 680 | -1.85, 0.93 | -0.67, 0.39 | -0.90, 0.42 | 64.5 59.4 64.2 | 9176 |
| 688 | -1.08, 0.71 | -0.32, 0.30 | -0.50, 0.37 | 56.0 50.0 53.2 | 7071 |
| 696 | -0.47, 0.65 | -0.04, 0.26 | -0.21, 0.37 | 37.5 30.8 36.7 | 5092 |
| 704 | 0.01, 0.85 | 0.17, 0.26 | -0.01, 0.30 | 17.0 14.2 26.5 | 3838 |
| 712 | -0.13, 1.20 | 0.33, 0.20 | 0.23, 0.22 | 20.0 7.4 11.7 | 3578 |
| 720 | -0.29, 0.72 | 0.51, 0.16 | 0.44, 0.18 | 28.8 3.0 4.3 | 2939 |
| 728 | 0.02, 0.40 | 0.67, 0.13 | 0.63, 0.16 | 21.1 1.1 1.5 | 1877 |
| 736 | 0.31, 0.27 | 0.82, 0.11 | 0.80, 0.14 | 8.1 0.3 0.4 | 1130 |
| 744 | 0.55, 0.21 | 0.95, 0.10 | 0.96, 0.12 | 2.6 0.1 0.1 | 791 |
| 752 | 0.75, 0.17 | 1.07, 0.09 | 1.09, 0.11 | 0.8 0.1 0.1 | 616 |
| 760 | 0.92, 0.15 | 1.19, 0.08 | 1.22, 0.10 | 0.2 0.2 0.3 | 508 |
| 768 | 1.07, 0.13 | 1.29, 0.08 | 1.33, 0.09 | 0.1 0.4 0.6 | 433 |
| 776 | 1.20, 0.11 | 1.38, 0.07 | 1.44, 0.08 | 0.3 0.7 0.9 | 377 |
| 784 | 1.33, 0.10 | 1.47, 0.07 | 1.54, 0.08 | 0.5 0.9 1.2 | 334 |
| 792 | 1.44, 0.09 | 1.56, 0.06 | 1.63, 0.07 | 0.8 1.2 1.5 | 300 |
| 800 | 1.54, 0.08 | 1.63, 0.06 | 1.71, 0.07 | 1.2 1.5 1.8 | 272 |
| 808 | 1.63, 0.08 | 1.71, 0.05 | 1.79, 0.06 | 1.5 1.8 2.1 | 249 |
| 816 | 1.71, 0.07 | 1.78, 0.05 | 1.87, 0.06 | 1.8 2.0 2.4 | 229 |
| 824 | 1.80, 0.06 | 1.84, 0.05 | 1.94, 0.05 | 2.1 2.3 2.7 | 211 |
| 832 | 1.87, 0.06 | 1.90, 0.05 | 2.00, 0.05 | 2.4 2.6 3.0 | 196 |
| 840 | 1.94, 0.06 | 1.96, 0.04 | 2.07, 0.05 | 2.7 2.8 3.2 | 183 |

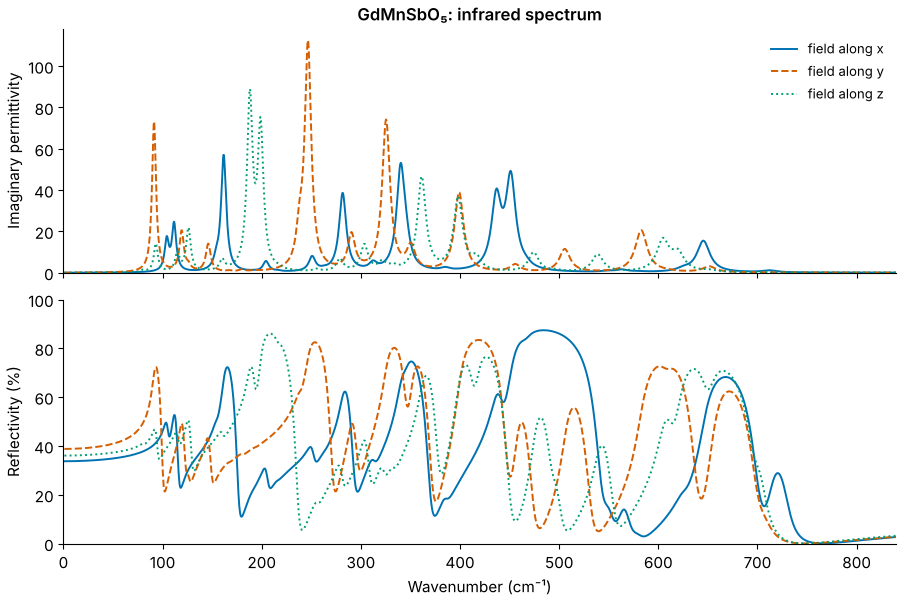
The imaginary permittivity (top) and the reflectivity at normal incidence (bottom) of polymorph S2 of GdMnSbO5, for light polarised along each Cartesian axis. Each line has an assumed width of 3 cm⁻¹ plus 2% of its frequency.

Without damping, the widest bands of negative permittivity are 467–542 cm⁻¹ along x; 399–447 cm⁻¹ along y; 651–694 cm⁻¹ along z. The widest bands were found on a grid that stops at some weak modes' narrow breaks and steps over others; with no break under 0.5 cm⁻¹ ending one, the widest is 451–542 cm⁻¹ along x and 583–638 cm⁻¹ along y; only bands with an end that moves by over 3% are named, and only for this ordering.

## Error bars

The whole strength is 6005 ± 1 km/mol per formula unit. Worked out again, it changes by 0.2 with the field's response from the other k-mesh.

The error bars are numerical, and rounded up. They leave out the functional's own error, which is usually the larger, and all effects of temperature.

## Limits

Widths are assumed. Overtones, combinations, free carriers and the shifts that a powder's grains cause are left out.
